# Bound pairs of defects: Nb2V6SnO21, polymorph S2389

The nominal charges in Nb2V6SnO21 are Nb +5, V +5, Sn +2 and O -2.

Defects of opposite charge attract, and two antisites that undo each other can sit side by side. So the cheapest neutral exchanges or pairs of vacancies were put in one cell and relaxed, the first on its chosen site and the second on the nearest site of its kind. A vacancy near its own interstitial wasn't tried. Such a pair may heal, but where it doesn't it can be much cheaper than the two apart. Such a cell is neutral, but its dipole still meets its images. That is taken away as for two point charges, of the size that the two have when apart, in the static permittivity, and half of it joins the error bar, taken at their nominal charges if those are larger.

The supercell of 120 atoms, the settings of VASP's r²SCAN+rVV10+U, the formation energy and the crystal's chemical potentials are those of the native point defects. There the perfect cell's energy was −1344.0944 eV, and the band edges gave E_v = 1.164 eV and a gap of 1.45 eV.

## The Nb-on-V antisite with the V-on-Nb antisite

The two sites are 3.73 Å apart in the perfect crystal. VASP printed this energy after each step of the relaxation, in eV, and then these last iterations.

```
   1 F= -.13420178E+04 E0= -.13420178E+04  d E =-.181964E-18  mag=     8.0004
   1 F= -.13422364E+04 E0= -.13422364E+04  d E =-.134224E+04  mag=     8.0005
   2 F= -.13431437E+04 E0= -.13431437E+04  d E =-.134314E+04  mag=     8.0000
   3 F= -.13427176E+04 E0= -.13427176E+04  d E =-.134272E+04  mag=     8.0008
   4 F= -.13434482E+04 E0= -.13434482E+04  d E =-.134345E+04  mag=     7.9996
   5 F= -.13433004E+04 E0= -.13433004E+04  d E =-.134330E+04  mag=     8.0000
   6 F= -.13435274E+04 E0= -.13435274E+04  d E =-.134353E+04  mag=     8.0001
   7 F= -.13434865E+04 E0= -.13434865E+04  d E =-.134349E+04  mag=     7.9997
   8 F= -.13435499E+04 E0= -.13435499E+04  d E =-.134355E+04  mag=     8.0002
   9 F= -.13435309E+04 E0= -.13435309E+04  d E =-.134353E+04  mag=     7.9996
  10 F= -.13435561E+04 E0= -.13435561E+04  d E =-.134356E+04  mag=     7.9999
  11 F= -.13435451E+04 E0= -.13435451E+04  d E =-.134355E+04  mag=     8.0004
  12 F= -.13435596E+04 E0= -.13435596E+04  d E =-.134356E+04  mag=     7.9998
  13 F= -.13435537E+04 E0= -.13435537E+04  d E =-.134355E+04  mag=     7.9999
  14 F= -.13435601E+04 E0= -.13435601E+04  d E =-.134356E+04  mag=     7.9997
  15 F= -.13435554E+04 E0= -.13435554E+04  d E =-.134356E+04  mag=     8.0000
  16 F= -.13435606E+04 E0= -.13435606E+04  d E =-.134356E+04  mag=     7.9999
  17 F= -.13435592E+04 E0= -.13435592E+04  d E =-.134356E+04  mag=     8.0002
   1 F= -.13435615E+04 E0= -.13435615E+04  d E =-.432733E-29  mag=     8.0000

       N       E                     dE             d eps       ncg     rms          rms(c)
...
DAV:   6    -0.134356719430E+04    0.26132E-02   -0.12563E-02  2760   0.228E-01    0.537E-01
DAV:   7    -0.134356302243E+04    0.41719E-02   -0.11037E-02  2528   0.228E-01    0.293E-01
DAV:   8    -0.134356225714E+04    0.76529E-03   -0.11874E-02  2544   0.207E-01    0.195E-01
DAV:   9    -0.134356182957E+04    0.42757E-03   -0.31216E-03  2480   0.134E-01    0.126E-01
DAV:  10    -0.134356151768E+04    0.31189E-03   -0.68021E-04  1152   0.872E-02    0.125E-01
DAV:  11    -0.134356150101E+04    0.16674E-04   -0.17042E-03  1864   0.813E-02
   1 F= -.13435615E+04 E0= -.13435615E+04  d E =-.432733E-29  mag=     8.0000

  free  energy   TOTEN  =     -1343.56150101 eV
  energy  without entropy=    -1343.56150101  energy(sigma->0) =    -1343.56150101
```

With the other k-point the same atoms gave this.

```
   1 F= -.13435499E+04 E0= -.13435499E+04  d E =-.378383E-33  mag=     8.0000
```

Among the native defects, the two relaxed states gave these values.

| State | E_defect − E_perfect (eV) | Far atoms' constant (V) | E_corr (eV) | E_f against the pure elements, at E_F = 0 (eV) |
|---|---|---|---|---|
| Nb-on-V antisite at 0 | −13.160 | 0.000 | 0.000 | 0.28 |
| V-on-Nb antisite at 0 | 13.729 | 0.000 | 0.000 | 0.29 |

The pair's cell lies −1343.5615 − (−1344.0944) = 0.533 eV from the perfect one, and its largest force ended at 0.060 eV/Å. The relaxation and the second sampling of k took 68 min of wall time on 16 CPU cores. Far apart the two are cheapest at charges 0 and 0, where they cost (−13.160) + (0.000) + (13.729) + (0.000) = 0.569 eV, counting each one's difference and its correction. Their binding energy is 0.569 − (0.533) = 0.04 ± 0.02 eV, where a positive value means that they attract. The error bar covers the k-points, the corrections and the three relaxations, and leaves out strain between images and the functional. An exchange adds and removes nothing, so the pair costs 0.53 eV under any conditions.

At the undoped crystal's Fermi level at 600 K a lone defect can take another charge. In their lowest charges there, the two cost 0.10 eV when O-rich and 0.10 eV when O-poor, so against those the neutral pair is bound by −0.43 and −0.43 eV. A charged pair wasn't tried, and could bind more.

## The Nb-on-Sn antisite with the Sn-on-Nb antisite

The two sites are 3.42 Å apart in the perfect crystal. VASP printed this energy after each step of the relaxation, in eV, and then these last iterations.

```
   1 F= -.13418836E+04 E0= -.13418836E+04  d E =-.114348E-40  mag=     8.0008
   1 F= -.13420353E+04 E0= -.13420353E+04  d E =-.134204E+04  mag=     7.9997
   2 F= -.13417586E+04 E0= -.13417586E+04  d E =-.134176E+04  mag=     8.0000
   3 F= -.13430241E+04 E0= -.13430241E+04  d E =-.134302E+04  mag=     8.0001
   1 F= -.13424026E+04 E0= -.13424026E+04  d E =-.149034E-17  mag=     8.0000
   1 F= -.13432071E+04 E0= -.13432071E+04  d E =-.855727E-16  mag=     8.0004
   1 F= -.13431151E+04 E0= -.13431151E+04  d E =-.258864E-17  mag=     8.0000
   1 F= -.13432494E+04 E0= -.13432494E+04  d E =-.215637E-17  mag=     8.0000
   1 F= -.13432307E+04 E0= -.13432307E+04  d E =-.590846E-21  mag=     8.0000
   1 F= -.13432640E+04 E0= -.13432640E+04  d E =-.123856E-17  mag=     8.0000
   1 F= -.13432518E+04 E0= -.13432518E+04  d E =-.627541E-17  mag=     8.0000
   1 F= -.13432749E+04 E0= -.13432749E+04  d E =-.209565E-21  mag=     8.0000
   1 F= -.13432657E+04 E0= -.13432657E+04  d E =-.119013E-21  mag=     8.0000
   1 F= -.13432806E+04 E0= -.13432806E+04  d E =-.253956E-21  mag=     8.0000
   1 F= -.13432730E+04 E0= -.13432730E+04  d E =-.326338E-21  mag=     8.0000
   1 F= -.13432846E+04 E0= -.13432846E+04  d E =-.452496E-22  mag=     8.0000

       N       E                     dE             d eps       ncg     rms          rms(c)
...
DAV:  12    -0.134328551491E+04   -0.22137E-03   -0.85889E-03  2424   0.199E-01    0.291E-01
DAV:  13    -0.134328500949E+04    0.50541E-03   -0.15679E-03  1696   0.874E-02    0.219E-01
DAV:  14    -0.134328492525E+04    0.84243E-04   -0.66704E-03  2552   0.156E-01    0.120E-01
DAV:  15    -0.134328454717E+04    0.37808E-03   -0.86964E-04  1328   0.116E-01    0.948E-02
DAV:  16    -0.134328465645E+04   -0.10928E-03   -0.29253E-03  2168   0.899E-02    0.963E-02
DAV:  17    -0.134328463639E+04    0.20060E-04   -0.15653E-04  1064   0.363E-02
   1 F= -.13432846E+04 E0= -.13432846E+04  d E =-.452496E-22  mag=     8.0000

  free  energy   TOTEN  =     -1343.28463639 eV
  energy  without entropy=    -1343.28463639  energy(sigma->0) =    -1343.28463639
```

With the other k-point the same atoms gave this.

```
   1 F= -.13432287E+04 E0= -.13432287E+04  d E =-.227168E-12  mag=     7.9995
```

Among the native defects, the two relaxed states gave these values.

| State | E_defect − E_perfect (eV) | Far atoms' constant (V) | E_corr (eV) | E_f against the pure elements, at E_F = 0 (eV) |
|---|---|---|---|---|
| Nb-on-Sn antisite at +1 | −5.468 | 0.101 | 0.010 | −4.10 |
| Sn-on-Nb antisite at −1 | 5.720 | −0.089 | 0.023 | 4.38 |

The pair's cell lies −1343.2846 − (−1344.0944) = 0.810 eV from the perfect one, and its largest force ended at 0.068 eV/Å. The relaxation and the second sampling of k took 107 min of wall time on 16 CPU cores. Far apart the two are cheapest at charges +1 and −1, where they cost (−5.468) + (0.010) + (5.720) + (0.023) = 0.284 eV, counting each one's difference and its correction. Two such point charges attract by 0.288 eV among their images and by 0.274 eV alone, so +0.013 eV is added to the pair's cell. Their binding energy is 0.284 − (0.823) = −0.54 ± 0.14 eV, where a positive value means that they attract. The error bar covers the k-points, the corrections and the three relaxations, and leaves out strain between images and the functional. An exchange adds and removes nothing, so the pair costs 0.82 eV under any conditions.

At the undoped crystal's Fermi level at 600 K a lone defect can take another charge. In their lowest charges there, the two cost 0.22 eV when O-rich and 0.22 eV when O-poor, so against those the neutral pair is bound by −0.60 and −0.60 eV. A charged pair wasn't tried, and could bind more.

## The Sn-on-V antisite with the V-on-Sn antisite

The two sites are 4.86 Å apart in the perfect crystal. VASP printed this energy after each step of the relaxation, in eV, and then these last iterations.

```
   1 F= -.13433375E+04 E0= -.13433375E+04  d E =-.658508E-49  mag=     7.9999
   1 F= -.13406564E+04 E0= -.13406564E+04  d E =-.134066E+04  mag=     8.0007
   2 F= -.13438663E+04 E0= -.13438663E+04  d E =-.134387E+04  mag=     8.0016
   3 F= -.13436825E+04 E0= -.13436825E+04  d E =-.134368E+04  mag=     7.9996
   4 F= -.13440304E+04 E0= -.13440304E+04  d E =-.134403E+04  mag=     7.9997
   5 F= -.13439489E+04 E0= -.13439489E+04  d E =-.134395E+04  mag=     7.9995
   6 F= -.13440768E+04 E0= -.13440768E+04  d E =-.134408E+04  mag=     7.9995
   7 F= -.13440563E+04 E0= -.13440563E+04  d E =-.134406E+04  mag=     8.0005
   8 F= -.13440859E+04 E0= -.13440859E+04  d E =-.134409E+04  mag=     7.9983
   9 F= -.13440835E+04 E0= -.13440835E+04  d E =-.134408E+04  mag=     8.0006
  10 F= -.13440898E+04 E0= -.13440898E+04  d E =-.134409E+04  mag=     7.9999
  11 F= -.13440858E+04 E0= -.13440858E+04  d E =-.134409E+04  mag=     8.0000
  12 F= -.13440917E+04 E0= -.13440917E+04  d E =-.134409E+04  mag=     7.9995
  13 F= -.13440902E+04 E0= -.13440902E+04  d E =-.134409E+04  mag=     8.0005
  14 F= -.13440931E+04 E0= -.13440931E+04  d E =-.134409E+04  mag=     7.9991
  15 F= -.13440890E+04 E0= -.13440890E+04  d E =-.134409E+04  mag=     8.0000
  16 F= -.13440935E+04 E0= -.13440935E+04  d E =-.134409E+04  mag=     7.9999
  17 F= -.13440895E+04 E0= -.13440895E+04  d E =-.134409E+04  mag=     8.0001
   1 F= -.13440898E+04 E0= -.13440898E+04  d E =-.223301E-19  mag=     8.0000

       N       E                     dE             d eps       ncg     rms          rms(c)
DAV:   1    -0.134409029828E+04   -0.13441E+04   -0.88992E-03  2672   0.238E-01    0.206E-01
DAV:   2    -0.134408989548E+04    0.40280E-03   -0.47867E-03  2600   0.154E-01    0.139E-01
DAV:   3    -0.134408978370E+04    0.11178E-03   -0.13167E-03  1752   0.685E-02    0.852E-02
DAV:   4    -0.134408978906E+04   -0.53601E-05   -0.32394E-04  1064   0.499E-02
   1 F= -.13440898E+04 E0= -.13440898E+04  d E =-.223301E-19  mag=     8.0000

  free  energy   TOTEN  =     -1344.08978906 eV
  energy  without entropy=    -1344.08978906  energy(sigma->0) =    -1344.08978906
```

With the other k-point the same atoms gave this.

```
   1 F= -.13440095E+04 E0= -.13440095E+04  d E =-.294619E-20  mag=     7.9998
```

Among the native defects, the two relaxed states gave these values.

| State | E_defect − E_perfect (eV) | Far atoms' constant (V) | E_corr (eV) | E_f against the pure elements, at E_F = 0 (eV) |
|---|---|---|---|---|
| Sn-on-V antisite at +1 | −12.107 | −0.084 | 0.196 | 2.50 |
| V-on-Sn antisite at −1 | 11.919 | 0.085 | 0.197 | −2.29 |

The pair's cell lies −1344.0898 − (−1344.0944) = 0.005 eV from the perfect one, and its largest force ended at 0.119 eV/Å. The relaxation and the second sampling of k took 139 min of wall time on 16 CPU cores. Far apart the two are cheapest at charges +1 and −1, where they cost (−12.107) + (0.196) + (11.919) + (0.197) = 0.204 eV, counting each one's difference and its correction. Two such point charges attract by 0.224 eV among their images and by 0.208 eV alone, so +0.016 eV is added to the pair's cell. Their binding energy is 0.204 − (0.021) = 0.18 ± 0.11 eV, where a positive value means that they attract. The error bar covers the k-points, the corrections and the three relaxations, and leaves out strain between images and the functional. An exchange adds and removes nothing, so the pair costs 0.02 eV under any conditions.

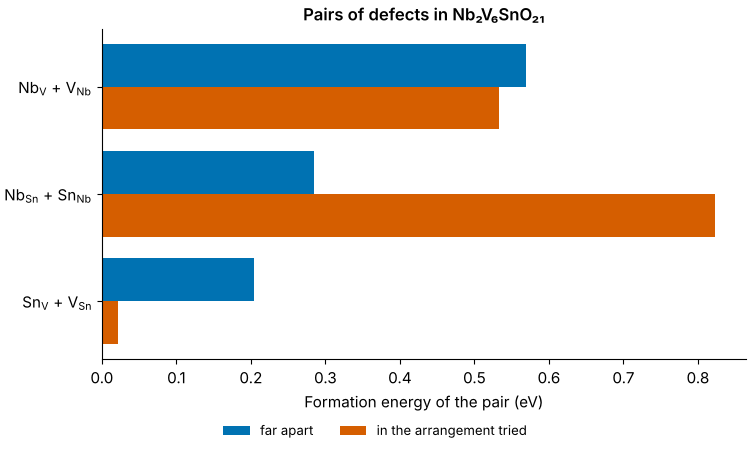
Each neutral pair's formation energy with its two defects far apart, and with the second on the nearest site of its kind to the first one's chosen site, which needn't be the closest pair in the crystal. The difference is their binding energy. A subscript is the site.

One arrangement of each pair was tried: the first defect on its chosen site, and the second on the nearest to that, which needn't be its own best. Another may bind more strongly.
